# Bound pairs of defects: Na2Li3In2Cu3Ag2Sn4S2O12, polymorph F1

The nominal charges in Na2Li3In2Cu3Ag2Sn4S2O12 are Na +1, Li +1, In +1, Cu +1, Ag +1, Sn +4, S -2 and O -2.

Defects of opposite charge attract, and two antisites that undo each other can sit side by side. So the cheapest neutral exchanges or pairs of vacancies were put in one cell and relaxed, the first on its chosen site and the second on the nearest site of its kind. A vacancy near its own interstitial wasn't tried. Such a pair may heal, but where it doesn't it can be much cheaper than the two apart. Such a cell is neutral, but its dipole still meets its images. That is taken away as for two point charges, of the size that the two have when apart, in the static permittivity, and half of it joins the error bar, taken at their nominal charges if those are larger.

The supercell of 60 atoms, the settings of VASP's r²SCAN+rVV10, the formation energy and the crystal's chemical potentials are those of the native point defects. There the perfect cell's energy was −712.4515 eV, and HSE06's band edges gave E_v = 5.244 eV and a gap of 1.15 eV.

## The Ag-on-Cu antisite with the Cu-on-Ag antisite

The two sites are 2.83 Å apart in the perfect crystal. VASP printed this energy after each step of the relaxation, in eV, and then these last iterations.

```
   1 F= -.71135970E+03 E0= -.71135970E+03  d E =-.360548E-11
   1 F= -.71199102E+03 E0= -.71199102E+03  d E =-.711991E+03
   2 F= -.71208782E+03 E0= -.71208782E+03  d E =-.712088E+03
   3 F= -.71214439E+03 E0= -.71214439E+03  d E =-.712144E+03
   4 F= -.71216877E+03 E0= -.71216877E+03  d E =-.712169E+03
   5 F= -.71217983E+03 E0= -.71217983E+03  d E =-.712180E+03
   6 F= -.71218463E+03 E0= -.71218463E+03  d E =-.712185E+03
   7 F= -.71218885E+03 E0= -.71218885E+03  d E =-.712189E+03
   8 F= -.71219043E+03 E0= -.71219043E+03  d E =-.712190E+03
   9 F= -.71219235E+03 E0= -.71219235E+03  d E =-.712192E+03
  10 F= -.71218822E+03 E0= -.71218822E+03  d E =-.712188E+03
  11 F= -.71219276E+03 E0= -.71219276E+03  d E =-.712193E+03
  12 F= -.71218903E+03 E0= -.71218903E+03  d E =-.712189E+03
  13 F= -.71219359E+03 E0= -.71219359E+03  d E =-.712194E+03
  14 F= -.71219163E+03 E0= -.71219163E+03  d E =-.712192E+03
   1 F= -.71219348E+03 E0= -.71219348E+03  d E =-.129067E-12

       N       E                     dE             d eps       ncg     rms          rms(c)
...
DAV:   3    -0.712194107358E+03    0.61060E-02   -0.63510E-02   736   0.257E+00    0.700E-01
DAV:   4    -0.712194642898E+03   -0.53554E-03   -0.59623E-02   744   0.262E+00    0.406E-01
DAV:   5    -0.712193698974E+03    0.94392E-03   -0.13686E-02   680   0.123E+00    0.219E-01
DAV:   6    -0.712193540196E+03    0.15878E-03   -0.60840E-03   632   0.384E-01    0.116E-01
DAV:   7    -0.712193534898E+03    0.52979E-05   -0.16982E-03   616   0.335E-01    0.816E-02
DAV:   8    -0.712193476820E+03    0.58078E-04   -0.42805E-04   360   0.182E-01
   1 F= -.71219348E+03 E0= -.71219348E+03  d E =-.129067E-12

  free  energy   TOTEN  =      -712.19347682 eV
  energy  without entropy=     -712.19347682  energy(sigma->0) =     -712.19347682
```

With the other k-point the same atoms gave this.

```
   1 F= -.71211754E+03 E0= -.71211754E+03  d E =-.252186E-16
```

Among the native defects, the two relaxed states gave these values.

| State | E_defect − E_perfect (eV) | Far atoms' constant (V) | E_corr (eV) | E_f against the pure elements, at E_F = 0 (eV) |
|---|---|---|---|---|
| Ag-on-Cu antisite at 0 | −10.275 | 0.000 | 0.000 | 0.23 |
| Cu-on-Ag antisite at 0 | 10.523 | 0.000 | 0.000 | 0.02 |

The pair's cell lies −712.1935 − (−712.4515) = 0.258 eV from the perfect one, and its largest force ended at 0.061 eV/Å. The relaxation and the second sampling of k took 21 min of wall time on 16 CPU cores. Far apart the two are cheapest at charges 0 and 0, where they cost (−10.275) + (0.000) + (10.523) + (0.000) = 0.248 eV, counting each one's difference and its correction. Their binding energy is 0.248 − (0.258) = −0.01 ± 0.01 eV, where a positive value means that they attract. The error bar covers the k-points, the corrections and the three relaxations, and leaves out strain between images and the functional. An exchange adds and removes nothing, so the pair costs 0.26 eV under any conditions.

## The Li-on-Na antisite with the Na-on-Li antisite

The two sites are 3.25 Å apart in the perfect crystal. VASP printed this energy after each step of the relaxation, in eV, and then these last iterations.

```
   1 F= -.71069866E+03 E0= -.71069866E+03  d E =-.559701E-18
   1 F= -.71129983E+03 E0= -.71129983E+03  d E =-.711300E+03
   2 F= -.71141692E+03 E0= -.71141692E+03  d E =-.711417E+03
   3 F= -.71151809E+03 E0= -.71151809E+03  d E =-.711518E+03
   4 F= -.71160331E+03 E0= -.71160331E+03  d E =-.711603E+03
   5 F= -.71163629E+03 E0= -.71163629E+03  d E =-.711636E+03
   6 F= -.71165707E+03 E0= -.71165707E+03  d E =-.711657E+03
   7 F= -.71167344E+03 E0= -.71167344E+03  d E =-.711673E+03
   8 F= -.71168250E+03 E0= -.71168250E+03  d E =-.711683E+03
   9 F= -.71168682E+03 E0= -.71168682E+03  d E =-.711687E+03
  10 F= -.71168831E+03 E0= -.71168831E+03  d E =-.711688E+03
  11 F= -.71168922E+03 E0= -.71168922E+03  d E =-.711689E+03
   1 F= -.71168933E+03 E0= -.71168933E+03  d E =-.500743E-19

       N       E                     dE             d eps       ncg     rms          rms(c)
...
DAV:   2    -0.711694806857E+03    0.13802E-01   -0.14155E-01   712   0.174E+00    0.784E-01
DAV:   3    -0.711688741668E+03    0.60652E-02   -0.27189E-02   760   0.115E+00    0.419E-01
DAV:   4    -0.711690014232E+03   -0.12726E-02   -0.27609E-02   768   0.145E+00    0.284E-01
DAV:   5    -0.711689392450E+03    0.62178E-03   -0.77281E-03   648   0.946E-01    0.175E-01
DAV:   6    -0.711689341613E+03    0.50838E-04   -0.43817E-03   624   0.305E-01    0.864E-02
DAV:   7    -0.711689333857E+03    0.77560E-05   -0.79895E-04   448   0.208E-01
   1 F= -.71168933E+03 E0= -.71168933E+03  d E =-.500743E-19

  free  energy   TOTEN  =      -711.68933386 eV
  energy  without entropy=     -711.68933386  energy(sigma->0) =     -711.68933386
```

With the other k-point the same atoms gave this.

```
   1 F= -.71161285E+03 E0= -.71161285E+03  d E =-.376633E-28
```

Among the native defects, the two relaxed states gave these values.

| State | E_defect − E_perfect (eV) | Far atoms' constant (V) | E_corr (eV) | E_f against the pure elements, at E_F = 0 (eV) |
|---|---|---|---|---|
| Li-on-Na antisite at 0 | 1.030 | 0.000 | 0.000 | 0.07 |
| Na-on-Li antisite at 0 | −0.399 | 0.000 | 0.000 | 0.56 |

The pair's cell lies −711.6893 − (−712.4515) = 0.762 eV from the perfect one, and its largest force ended at 0.030 eV/Å. The relaxation and the second sampling of k took 9 min of wall time on 16 CPU cores. Far apart the two are cheapest at charges 0 and 0, where they cost (1.030) + (0.000) + (−0.399) + (0.000) = 0.631 eV, counting each one's difference and its correction. Their binding energy is 0.631 − (0.762) = −0.13 ± 0.01 eV, where a positive value means that they attract. The error bar covers the k-points, the corrections and the three relaxations, and leaves out strain between images and the functional. An exchange adds and removes nothing, so the pair costs 0.76 eV under any conditions.

## The Cu-on-Li antisite with the Li-on-Cu antisite

The two sites are 2.61 Å apart in the perfect crystal. VASP printed this energy after each step of the relaxation, in eV, and then these last iterations.

```
   1 F= -.71072296E+03 E0= -.71072296E+03  d E =-.194554E-24
   1 F= -.71096717E+03 E0= -.71096717E+03  d E =-.710967E+03
   2 F= -.71107936E+03 E0= -.71107936E+03  d E =-.711079E+03
   3 F= -.71116784E+03 E0= -.71116784E+03  d E =-.711168E+03
   4 F= -.71119920E+03 E0= -.71119920E+03  d E =-.711199E+03
   5 F= -.71121950E+03 E0= -.71121950E+03  d E =-.711220E+03
   6 F= -.71123162E+03 E0= -.71123162E+03  d E =-.711232E+03
   7 F= -.71124058E+03 E0= -.71124058E+03  d E =-.711241E+03
   8 F= -.71125179E+03 E0= -.71125179E+03  d E =-.711252E+03
   9 F= -.71126327E+03 E0= -.71126327E+03  d E =-.711263E+03
  10 F= -.71127001E+03 E0= -.71127001E+03  d E =-.711270E+03
  11 F= -.71127356E+03 E0= -.71127356E+03  d E =-.711274E+03
  12 F= -.71127536E+03 E0= -.71127536E+03  d E =-.711275E+03
  13 F= -.71127580E+03 E0= -.71127580E+03  d E =-.711276E+03
  14 F= -.71127698E+03 E0= -.71127698E+03  d E =-.711277E+03
  15 F= -.71127499E+03 E0= -.71127499E+03  d E =-.711275E+03
  16 F= -.71127817E+03 E0= -.71127817E+03  d E =-.711278E+03
  17 F= -.71127759E+03 E0= -.71127759E+03  d E =-.711278E+03
  18 F= -.71127863E+03 E0= -.71127863E+03  d E =-.711279E+03
   1 F= -.71127877E+03 E0= -.71127877E+03  d E =-.122361E-19

       N       E                     dE             d eps       ncg     rms          rms(c)
...
DAV:   2    -0.711282907366E+03    0.10444E-01   -0.13387E-01   744   0.167E+00    0.801E-01
DAV:   3    -0.711278268760E+03    0.46386E-02   -0.26080E-02   720   0.111E+00    0.403E-01
DAV:   4    -0.711279424453E+03   -0.11557E-02   -0.25534E-02   736   0.140E+00    0.280E-01
DAV:   5    -0.711278884831E+03    0.53962E-03   -0.62705E-03   656   0.811E-01    0.168E-01
DAV:   6    -0.711278813537E+03    0.71294E-04   -0.30073E-03   624   0.270E-01    0.870E-02
DAV:   7    -0.711278773966E+03    0.39571E-04   -0.74148E-04   440   0.228E-01
   1 F= -.71127877E+03 E0= -.71127877E+03  d E =-.122361E-19

  free  energy   TOTEN  =      -711.27877397 eV
  energy  without entropy=     -711.27877397  energy(sigma->0) =     -711.27877397
```

With the other k-point the same atoms gave this.

```
   1 F= -.71122267E+03 E0= -.71122267E+03  d E =-.632182E-32
```

Among the native defects, the two relaxed states gave these values.

| State | E_defect − E_perfect (eV) | Far atoms' constant (V) | E_corr (eV) | E_f against the pure elements, at E_F = 0 (eV) |
|---|---|---|---|---|
| Cu-on-Li antisite at 0 | −5.487 | 0.000 | 0.000 | 2.73 |
| Li-on-Cu antisite at 0 | 6.421 | 0.000 | 0.000 | −1.79 |

The pair's cell lies −711.2788 − (−712.4515) = 1.173 eV from the perfect one, and its largest force ended at 0.028 eV/Å. The relaxation and the second sampling of k took 22 min of wall time on 16 CPU cores. Far apart the two are cheapest at charges 0 and 0, where they cost (−5.487) + (0.000) + (6.421) + (0.000) = 0.933 eV, counting each one's difference and its correction. Their binding energy is 0.933 − (1.173) = −0.24 ± 0.02 eV, where a positive value means that they attract. The error bar covers the k-points, the corrections and the three relaxations, and leaves out strain between images and the functional. An exchange adds and removes nothing, so the pair costs 1.17 eV under any conditions.

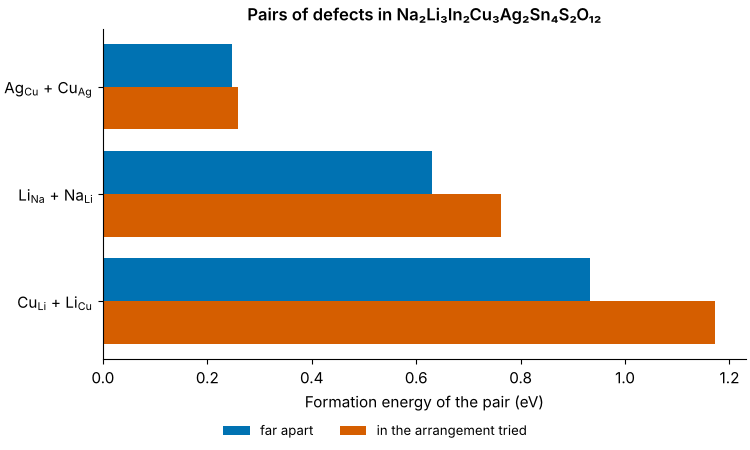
Each neutral pair's formation energy with its two defects far apart, and with the second on the nearest site of its kind to the first one's chosen site, which needn't be the closest pair in the crystal. The difference is their binding energy. A subscript is the site.

One arrangement of each pair was tried: the first defect on its chosen site, and the second on the nearest to that, which needn't be its own best. Another may bind more strongly.
